# Inelastic neutron scattering: Si3Sn2Se9O, polymorph F1

The nominal charges in Si3Sn2Se9O are Si +4, Sn +4, Se -2 and O -2.

The phonons here are calculated in the learned interatomic potential that was used for the structure search.

A neutron that creates a phonon loses that phonon's energy, so the scattering at each momentum transfer Q maps the spectrum. For one mode of angular frequency ω and eigenvector e, the strength is |Σ b·exp(−Q·U·Q/2)·(Q·e)/√m|²·(n + 1)·ħ/(2ω). Σ runs over the primitive cell's N atoms, b is the natural element's coherent scattering length in pymatgen's table, U the atom's mean square displacement, m its mass and n the mode's occupation. The dynamical matrix is taken at Q with the atoms' positions in its phases, so e already holds the phase factor through which the atoms interfere. S(Q, E) is the sum of the strengths in an energy bin, averaged over the directions of Q, and divided by N and by the bin's width. Modes under 0.1 THz are left out.

Polymorph F1 is an ensemble of orderings. This covers ordering F1-80 (P1, 45 atoms) and ordering F1-1 (P1, 45 atoms), which stand for 83% and 16% of its weight at 300 K, each for itself and for any uncalculated orderings that are assigned to it.

## Ordering F1-80

The phonons are the learned potential's, from a supercell of 1575 atoms. In each of 40 shells of Q, 0.25 1/Å thick, 100 vectors were drawn at random. The table gives S(Q, E) in thousandths of fm² per meV and atom, averaged over ranges of Q in 1/Å. Empty rows are skipped. Below the optical modes the scattering comes from few of the vectors, and is the least sure. Warming fills the low modes, but its thermal factor also weakens every one-phonon line, so the warm spectrum can lie under the cold one at high energies.

| Energy (meV) | 20 K, Q 0 to 2 | 20 K, Q 2 to 4 | 20 K, Q 4 to 6 | 20 K, Q 6 to 8 | 20 K, Q 8 to 10 | 300 K, Q 2 to 10 |
| --- | --- | --- | --- | --- | --- | --- |
| 0.0 to 2.6 | 4.1 | 50.3 | 123.5 | 228.5 | 343.9 | 793.7 |
| 2.6 to 5.2 | 10.2 | 95.4 | 235.5 | 405.4 | 611.5 | 868.9 |
| 5.2 to 7.8 | 7.5 | 76.2 | 182.8 | 333.5 | 494.9 | 481.5 |
| 7.8 to 10.4 | 7.9 | 68.4 | 166.3 | 305.9 | 450.4 | 325.0 |
| 10.4 to 13.0 | 5.2 | 46.3 | 111.6 | 198.5 | 311.0 | 186.1 |
| 13.0 to 15.6 | 2.4 | 23.2 | 57.7 | 106.9 | 162.2 | 86.6 |
| 15.6 to 18.2 | 1.4 | 18.0 | 42.9 | 79.0 | 129.9 | 59.3 |
| 18.2 to 20.8 | 0.5 | 5.8 | 15.6 | 27.2 | 43.8 | 19.2 |
| 20.8 to 23.5 | 1.1 | 10.4 | 26.3 | 45.7 | 74.6 | 29.1 |
| 23.5 to 26.1 | 1.2 | 9.4 | 24.9 | 43.8 | 69.5 | 24.7 |
| 26.1 to 28.7 | 2.0 | 11.0 | 28.8 | 53.8 | 82.8 | 28.4 |
| 28.7 to 31.3 | 2.3 | 11.4 | 31.2 | 58.7 | 92.2 | 29.4 |
| 31.3 to 33.9 | 1.6 | 6.3 | 18.0 | 34.5 | 53.6 | 16.1 |
| 33.9 to 36.5 | 0.8 | 4.3 | 12.2 | 19.4 | 28.2 | 10.3 |
| 36.5 to 39.1 | 0.5 | 2.3 | 7.7 | 12.0 | 19.6 | 6.5 |
| 39.1 to 41.7 | 0.8 | 3.1 | 9.2 | 15.5 | 23.4 | 7.5 |
| 41.7 to 44.3 | 0.1 | 0.2 | 0.8 | 1.1 | 1.7 | 0.6 |
| 44.3 to 46.9 | 0.5 | 1.8 | 5.6 | 10.1 | 13.9 | 4.4 |
| 46.9 to 49.5 | 0.4 | 1.9 | 5.8 | 9.2 | 14.9 | 4.0 |
| 49.5 to 52.1 | 0.6 | 3.0 | 9.4 | 16.5 | 22.8 | 7.4 |
| 52.1 to 54.7 | 0.3 | 1.6 | 5.4 | 9.6 | 12.5 | 4.0 |
| 54.7 to 57.3 | 0.5 | 2.0 | 6.4 | 11.4 | 15.8 | 4.8 |
| 57.3 to 59.9 | 0.4 | 1.6 | 5.2 | 8.9 | 12.0 | 3.9 |
| 59.9 to 62.5 | 0.4 | 1.8 | 5.8 | 10.2 | 15.0 | 4.1 |
| 62.5 to 65.2 | 0.0 | 0.1 | 0.6 | 0.9 | 1.2 | 0.4 |
| 65.2 to 67.8 | 0.1 | 0.5 | 1.7 | 2.7 | 4.1 | 1.1 |
| 80.8 to 83.4 | 0.1 | 0.4 | 0.9 | 1.7 | 2.4 | 0.7 |
| 83.4 to 86.0 | 0.0 | 0.2 | 0.5 | 1.0 | 1.2 | 0.3 |
| 86.0 to 88.6 | 0.1 | 0.9 | 1.7 | 3.6 | 5.1 | 1.4 |
| 88.6 to 91.2 | 0.0 | 0.2 | 0.4 | 0.8 | 1.1 | 0.3 |
| 91.2 to 93.8 | 0.1 | 0.4 | 0.8 | 1.7 | 2.4 | 0.6 |
| 119.9 to 122.5 | 0.0 | 0.3 | 0.5 | 1.1 | 1.4 | 0.4 |
| 122.5 to 125.1 | 0.2 | 1.5 | 2.9 | 6.5 | 7.9 | 2.5 |
| 125.1 to 127.7 | 0.1 | 0.9 | 1.6 | 3.7 | 4.5 | 1.4 |
| 127.7 to 130.3 | 0.0 | 0.0 | 0.0 | 0.1 | 0.0 | 0.0 |

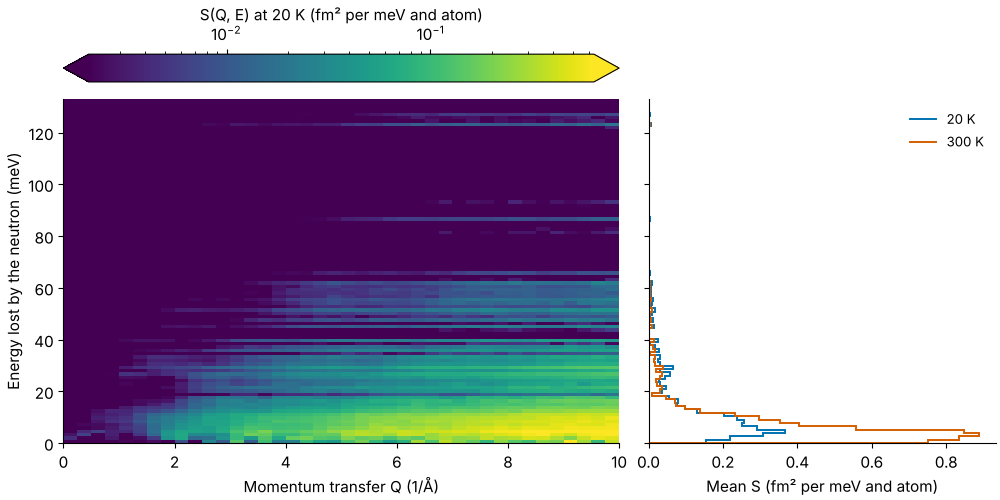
The coherent one-phonon scattering by a powder of ordering F1-80 at 20 K (left, on a logarithmic scale), and its mean over Q from 2 to 10 1/Å at two temperatures (right). The speckle comes from sampling 100 vectors in each shell of Q.

These are the peaks of the mean spectrum at 20 K. A peak is a bin, 1.30 meV wide, that stands over three combined standard errors above the dip between it and any higher one. The search starts after the first bin that lies wholly above 0.1 THz, and at most the ten highest are listed.

| Energy (meV) | THz | S (fm² per meV and atom) | Standard error of S over ten batches of directions |
| --- | --- | --- | --- |
| 4.6 | 1.10 | 0.3672 | ±0.0037 |
| 21.5 | 5.20 | 0.0464 | ±0.0008 |
| 26.7 | 6.46 | 0.0568 | ±0.0004 |
| 29.3 | 7.09 | 0.0647 | ±0.0007 |
| 33.2 | 8.03 | 0.0309 | ±0.0006 |
| 35.8 | 8.66 | 0.0274 | ±0.0003 |
| 39.7 | 9.61 | 0.0256 | ±0.0006 |
| 45.0 | 10.87 | 0.0141 | ±0.0003 |
| 47.6 | 11.50 | 0.0113 | ±0.0003 |
| 51.5 | 12.45 | 0.0172 | ±0.0003 |

## Ordering F1-1

The phonons are the learned potential's, from a supercell of 1665 atoms. In each of 40 shells of Q, 0.25 1/Å thick, 100 vectors were drawn at random. The table gives S(Q, E) in thousandths of fm² per meV and atom, averaged over ranges of Q in 1/Å. Empty rows are skipped. Below the optical modes the scattering comes from few of the vectors, and is the least sure. Warming fills the low modes, but its thermal factor also weakens every one-phonon line, so the warm spectrum can lie under the cold one at high energies.

| Energy (meV) | 20 K, Q 0 to 2 | 20 K, Q 2 to 4 | 20 K, Q 4 to 6 | 20 K, Q 6 to 8 | 20 K, Q 8 to 10 | 300 K, Q 2 to 10 |
| --- | --- | --- | --- | --- | --- | --- |
| 0.0 to 2.6 | 3.3 | 41.6 | 110.5 | 179.6 | 285.6 | 650.4 |
| 2.6 to 5.2 | 10.1 | 92.2 | 236.9 | 407.1 | 648.2 | 897.7 |
| 5.2 to 7.9 | 8.5 | 82.4 | 199.2 | 357.7 | 535.2 | 524.6 |
| 7.9 to 10.5 | 7.6 | 67.8 | 161.1 | 290.2 | 440.1 | 321.0 |
| 10.5 to 13.1 | 4.9 | 43.2 | 107.2 | 189.6 | 286.9 | 178.7 |
| 13.1 to 15.7 | 2.2 | 22.1 | 53.6 | 97.9 | 152.4 | 84.4 |
| 15.7 to 18.3 | 1.2 | 15.8 | 37.7 | 71.1 | 114.5 | 54.4 |
| 18.3 to 21.0 | 0.6 | 7.7 | 20.3 | 34.6 | 55.1 | 25.9 |
| 21.0 to 23.6 | 1.1 | 10.8 | 27.4 | 49.0 | 75.7 | 31.4 |
| 23.6 to 26.2 | 1.5 | 10.6 | 27.2 | 50.8 | 80.3 | 28.9 |
| 26.2 to 28.8 | 1.8 | 9.9 | 26.2 | 50.5 | 74.6 | 26.5 |
| 28.8 to 31.4 | 2.2 | 10.9 | 29.9 | 56.4 | 88.3 | 29.2 |
| 31.4 to 34.0 | 1.6 | 6.0 | 17.9 | 33.4 | 52.6 | 16.1 |
| 34.0 to 36.7 | 0.8 | 4.1 | 11.9 | 20.3 | 30.0 | 10.7 |
| 36.7 to 39.3 | 0.9 | 3.5 | 11.4 | 18.5 | 27.7 | 9.9 |
| 39.3 to 41.9 | 0.4 | 1.8 | 5.2 | 8.9 | 13.7 | 4.3 |
| 44.5 to 47.1 | 0.5 | 2.0 | 6.4 | 11.4 | 15.3 | 5.2 |
| 47.1 to 49.8 | 0.5 | 2.4 | 7.9 | 12.8 | 20.2 | 5.9 |
| 49.8 to 52.4 | 0.5 | 2.6 | 8.2 | 14.3 | 19.8 | 6.5 |
| 52.4 to 55.0 | 0.4 | 1.8 | 5.7 | 10.1 | 13.8 | 4.5 |
| 55.0 to 57.6 | 0.2 | 1.2 | 3.7 | 6.5 | 9.6 | 3.0 |
| 57.6 to 60.2 | 0.5 | 1.9 | 6.1 | 10.7 | 14.8 | 4.7 |
| 60.2 to 62.9 | 0.4 | 1.8 | 6.0 | 10.0 | 14.7 | 4.3 |
| 62.9 to 65.5 | 0.1 | 0.7 | 2.2 | 3.9 | 5.5 | 1.6 |
| 65.5 to 68.1 | 0.0 | 0.1 | 0.2 | 0.5 | 0.6 | 0.2 |
| 78.6 to 81.2 | 0.0 | 0.1 | 0.3 | 0.7 | 1.0 | 0.3 |
| 81.2 to 83.8 | 0.1 | 0.3 | 0.7 | 1.3 | 1.7 | 0.5 |
| 83.8 to 86.4 | 0.0 | 0.2 | 0.5 | 0.7 | 1.1 | 0.3 |
| 86.4 to 89.0 | 0.1 | 0.9 | 1.7 | 3.5 | 5.0 | 1.4 |
| 89.0 to 91.7 | 0.0 | 0.2 | 0.3 | 0.9 | 1.1 | 0.3 |
| 91.7 to 94.3 | 0.1 | 0.4 | 0.8 | 1.7 | 2.4 | 0.6 |
| 120.5 to 123.1 | 0.2 | 1.1 | 2.1 | 4.4 | 5.7 | 1.8 |
| 123.1 to 125.7 | 0.1 | 0.8 | 1.3 | 3.0 | 3.4 | 1.2 |
| 125.7 to 128.3 | 0.1 | 0.9 | 1.7 | 3.7 | 4.6 | 1.5 |
| 128.3 to 130.9 | 0.0 | 0.0 | 0.0 | 0.0 | 0.0 | 0.0 |

These are the peaks of the mean spectrum at 20 K. A peak is a bin, 1.31 meV wide, that stands over three combined standard errors above the dip between it and any higher one. The search starts after the first bin that lies wholly above 0.1 THz, and at most the ten highest are listed.

| Energy (meV) | THz | S (fm² per meV and atom) | Standard error of S over ten batches of directions |
| --- | --- | --- | --- |
| 4.6 | 1.11 | 0.3800 | ±0.0055 |
| 16.4 | 3.96 | 0.0742 | ±0.0009 |
| 21.6 | 5.22 | 0.0469 | ±0.0009 |
| 25.5 | 6.17 | 0.0581 | ±0.0006 |
| 29.5 | 7.12 | 0.0706 | ±0.0008 |
| 32.1 | 7.76 | 0.0303 | ±0.0004 |
| 36.0 | 8.71 | 0.0284 | ±0.0005 |
| 47.8 | 11.56 | 0.0128 | ±0.0003 |
| 51.7 | 12.51 | 0.0133 | ±0.0002 |
| 54.3 | 13.14 | 0.0121 | ±0.0003 |

## Limits

The bars cover the sampling alone. Incoherent scattering, absorption, scattering by several phonons and the modes' widths are left out, as is which Q and E an instrument can reach. No separate long-range electric term is added to the phonons, so the splitting of longitudinal from transverse optical modes is missing at Γ and rough near it.
